# Polymorphs under pressure: Ca3Sc2P4O16, polymorph F1

DFT here is VASP in r²SCAN+rVV10.

The nominal charges in Ca3Sc2P4O16 are Ca +2, Sc +3, P +5 and O -2.

## The polymorphs of Ca3Sc2P4O16 under pressure

Pressure favours the denser polymorph, since its free energy rises at a rate equal to its volume. All are counted from F1, which has the lowest free energy at 300 K among those calculated in DFT, though it need not have the lowest static energy. To first order, one that lies ΔF above it and differs in volume by ΔV overtakes it at P = −ΔF/ΔV, where one GPa times one Å³ is 6.2415 meV. The static energy ΔE gives a second estimate, without vibrations or the orderings' entropy.

No new runs are needed for this. A static energy is that of the polymorph's lowest state, as it was relaxed for the ranking in r²SCAN+rVV10, with no spin–orbit coupling, and a volume is the mean over its states by their shares at 300 K. The free energies are those of the polymorphs' ranking, which adds the learned potential's harmonic vibrations and the orderings' entropy to DFT's energies. A relaxation settles a volume only roughly, so a ΔV within a chosen 0.5%, here 0.063 Å³/atom, is taken to leave the crossing unresolved.

| polymorph | volume (Å³/atom) | ΔV (Å³/atom) | ΔF at 300 K (meV/atom) | static ΔE (meV/atom) | crossing at 300 K (GPa) | static crossing (GPa) |
| --- | --- | --- | --- | --- | --- | --- |
| F1 | 12.620 | 0.000 | 0.00 | 0.00 | — | — |
| F2 | 12.672 | +0.052 | +0.46 | +1.27 | unresolved | unresolved |
| F3 | 12.588 | -0.032 | +1.79 | +4.58 | unresolved | unresolved |
| S9 | 12.792 | +0.172 | +4.65 | +5.20 | none | none |
| S16 | 12.763 | +0.143 | +9.14 | +10.18 | none | none |
| S20 | 12.961 | +0.341 | +9.28 | +10.68 | none | none |
| S19 | 12.687 | +0.067 | +9.73 | +9.53 | none | none |
| S23 | 12.757 | +0.137 | +9.97 | +11.29 | none | none |
| S25 | 13.000 | +0.380 | +10.43 | +12.34 | none | none |
| S521 | 13.505 | +0.885 | +34.59 | +36.87 | none | none |

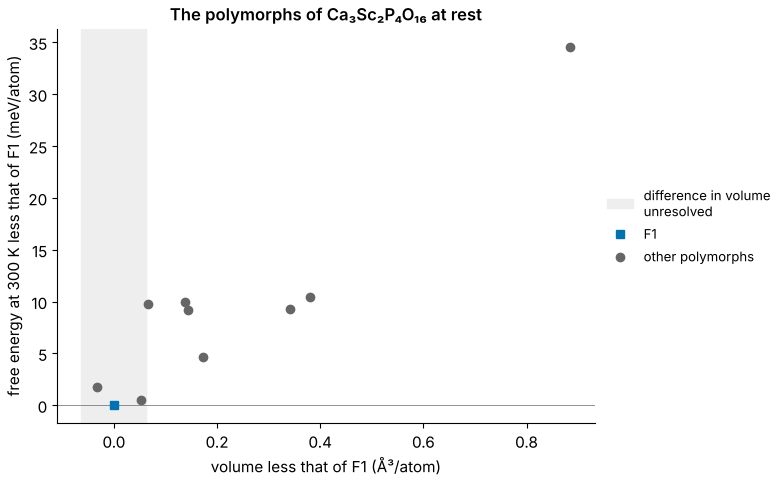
Each polymorph's free energy at 300 K against its static volume, both counted from those of F1. Pressure favours the points to the left.

First order neglects that two polymorphs may compress differently, so it holds only at a pressure that is small beside the bulk modulus. That of F1 is 80.5 GPa, and the order is followed to a fifth of it, 16.1 GPa. No polymorph that is more than 0.5% denser overtakes F1 at 300 K up to 16.1 GPa. Allowing for a volume that is up to 0.063 Å³/atom smaller than calculated, F2 and F3 might overtake F1 below 16.1 GPa.

### How far to trust it

The thermal terms are the learned potential's and harmonic, which is poor for a polymorph with soft modes, and nothing here measures their error. The volumes are static ones at rest, so thermal expansion is left out. Only polymorphs that were calculated in DFT are compared, so a denser one that is high at rest would be missed, and so would decomposition into other compounds.
